# Infrared spectrum and reflectivity: MnAg2B12O21, polymorph S1

The nominal charges in MnAg2B12O21 are Mn +2, Ag +2, B +3 and O -2.

## The lines

A vibration absorbs infrared light if it moves charge. Its dipole p is the sum over the atoms of the Born charge times the mass-weighted eigenvector over the root of the mass. The modes are from r²SCAN+rVV10 with a Hubbard U of 8.32 eV on Ag and 6.8 eV on Mn and the Born charges from HSE06, both in our DFT code. A line's strength, averaged over directions, is 974.88 |p|² in km/mol of cells, with p in e/√amu. For the strongest, at 1148 cm⁻¹ (Eu), that is 974.88 × 9.50169 = 9263.0 km/mol, and the cell holds one formula unit.

The log of the vibrations tells of the spins and the U.

| cm⁻¹ | µm | Symmetry | Strength (km/mol per formula unit) | Share of all (%) | Share along x, y, z (%) | Kinetic energy and motion |
| --- | --- | --- | --- | --- | --- | --- |
| 45.6 | 219.1 | Eu (⊥ c) | 2.81 | 0.0 | 50 50 0 | O 74%, B 17% |
| 69.5 | 143.8 | Au (∥ c) | 35.5 | 0.1 | 0 0 100 | Ag 69%, O 21% |
| 85.0 | 117.7 | Au (∥ c) | 1.60 | 0.0 | 0 0 100 | O 54%, Mn 34% |
| 115.3 | 86.7 | Eu (⊥ c) | 74.6 | 0.2 | 50 50 0 | O 71%, Ag 19% |
| 127.6 | 78.4 | Eu (⊥ c) | 95.3 | 0.3 | 50 50 0 | O 48%, Ag 41% |
| 133.5 | 74.9 | Au (∥ c) | 3.56 | 0.0 | 0 0 100 | O 71%, Mn 23% |
| 194.8 | 51.3 | Au (∥ c) | 2.27 | 0.0 | 0 0 100 | O 91% |
| 217.1 | 46.1 | Eu (⊥ c) | 110 | 0.3 | 50 50 0 | O 78% |
| 283.2 | 35.3 | Au (∥ c) | 0.445 | 0.0 | 0 0 100 | O 72%, Mn 16% |
| 295.7 | 33.8 | Eu (⊥ c) | 23.7 | 0.1 | 50 50 0 | O 77%, Mn 16% |
| 315.5 | 31.7 | Au (∥ c) | 11.2 | 0.0 | 0 0 100 | O 95% |
| 325.9 | 30.7 | Au (∥ c) | 4.00 | 0.0 | 0 0 100 | O 80%, B 20% |
| 327.0 | 30.6 | Eu (⊥ c) | 35.9 | 0.1 | 50 50 0 | O 71%, Mn 19% |
| 381.8 | 26.2 | Eu (⊥ c) | 29.8 | 0.1 | 50 50 0 | O 67%, Mn 22% |
| 422.6 | 23.7 | Au (∥ c) | 29.9 | 0.1 | 0 0 100 | O 64%, B 23% |
| 480.5 | 20.8 | Eu (⊥ c) | 216 | 0.6 | 50 50 0 | O 68%, B 25% |
| 505.0 | 19.8 | Au (∥ c) | 61.0 | 0.2 | 0 0 100 | O 83%, B 16% |
| 515.7 | 19.4 | Eu (⊥ c) | 1142 | 3.1 | 50 50 0 | O 67%, B 26% |
| 587.3 | 17.0 | Au (∥ c) | 14.6 | 0.0 | 0 0 100 | O 59%, B 41% |
| 603.6 | 16.6 | Eu (⊥ c) | 149 | 0.4 | 50 50 0 | O 53%, B 47% |
| 620.4 | 16.1 | Au (∥ c) | 429 | 1.2 | 0 0 100 | B 74%, O 26% |
| 632.2 | 15.8 | Eu (⊥ c) | 840 | 2.3 | 50 50 0 | B 54%, O 45% |
| 657.1 | 15.2 | Eu (⊥ c) | 155 | 0.4 | 50 50 0 | O 53%, B 46%; stretches B–O |
| 678.8 | 14.7 | Eu (⊥ c) | 194 | 0.5 | 50 50 0 | O 86% |
| 705.3 | 14.2 | Au (∥ c) | 0.0042 | 0.0 | 0 0 100 | O 80%, B 20% |
| 764.9 | 13.1 | Eu (⊥ c) | 444 | 1.2 | 50 50 0 | O 76%, B 23%; stretches B–O |
| 811.2 | 12.3 | Au (∥ c) | 384 | 1.0 | 0 0 100 | O 63%, B 37%; stretches B–O |
| 835.6 | 12.0 | Au (∥ c) | 261 | 0.7 | 0 0 100 | O 61%, B 38%; stretches B–O |
| 924.5 | 10.8 | Eu (⊥ c) | 7475 | 20.1 | 50 50 0 | B 67%, O 32%; stretches B–O |
| 984.8 | 10.2 | Au (∥ c) | 111 | 0.3 | 0 0 100 | O 56%, B 44% |
| 993.5 | 10.1 | Au (∥ c) | 42.6 | 0.1 | 0 0 100 | O 51%, B 49%; stretches B–O |
| 1085.8 | 9.2 | Eu (⊥ c) | 208 | 0.6 | 50 50 0 | B 59%, O 41%; stretches B–O |
| 1148.5 | 8.7 | Eu (⊥ c) | 9263 | 24.9 | 50 50 0 | O 66%, B 34%; stretches B–O |
| 1168.3 | 8.6 | Au (∥ c) | 6740 | 18.1 | 0 0 100 | B 56%, O 44%; stretches B–O |
| 1341.2 | 7.5 | Eu (⊥ c) | 3916 | 10.5 | 50 50 0 | B 68%, O 32%; stretches B–O |
| 1434.3 | 7.0 | Au (∥ c) | 856 | 2.3 | 0 0 100 | B 61%, O 39%; stretches B–O |
| 1459.1 | 6.9 | Eu (⊥ c) | 3203 | 8.6 | 50 50 0 | O 51%, B 49%; stretches B–O |
| 1463.8 | 6.8 | Au (∥ c) | 648 | 1.7 | 0 0 100 | B 55%, O 45%; stretches B–O |

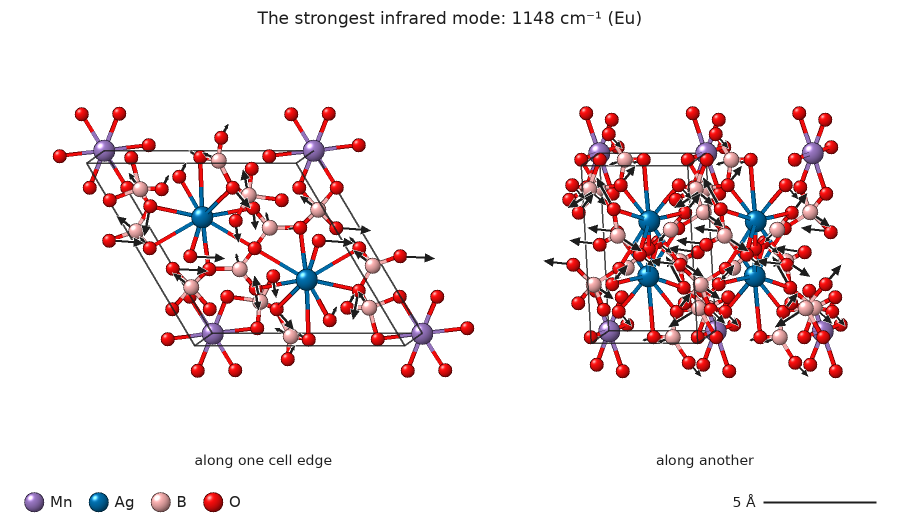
The strongest infrared mode of polymorph S1 of MnAg2B12O21, at 1148 cm⁻¹ (Eu). Its kinetic energy and motion: O 66%, B 34%; stretches B–O. One of its partners is drawn. The arrows give the atoms' displacements, much enlarged and seen along two edges of the cell. Those under 15% of the largest are left out.

## The spectrum

A line's oscillator tensor is S(αβ) = 4π(e²/4πε₀) p(α) p(β)/V, with e²/4πε₀ = 14.400 eV Å and V = 369.62 Å³, times 521.47² to put it in cm⁻². With ε∞, from the permittivity's run, in the last row:

| cm⁻¹ | S xx | yy | zz | yz | xz | xy |
| --- | --- | --- | --- | --- | --- | --- |
| 45.6 | 192 | 192 | 0 | 0 | 0 | 0 |
| 69.5 | 0 | 0 | 4844 | 0 | 0 | 0 |
| 85.0 | 0 | 0 | 218 | 0 | 0 | 0 |
| 115.3 | 5092 | 5092 | 0 | 0 | 0 | 0 |
| 127.6 | 6505 | 6505 | 0 | 0 | 0 | 0 |
| 133.5 | 0 | 0 | 486 | 0 | 0 | 0 |
| 194.8 | 0 | 0 | 311 | 0 | 0 | 0 |
| 217.1 | 7482 | 7482 | 0 | 0 | 0 | 0 |
| 283.2 | 0 | 0 | 61 | 0 | 0 | 0 |
| 295.7 | 1617 | 1617 | 0 | 0 | 0 | 0 |
| 315.5 | 0 | 0 | 1524 | 0 | 0 | 0 |
| 325.9 | 0 | 0 | 546 | 0 | 0 | 0 |
| 327.0 | 2449 | 2449 | 0 | 0 | 0 | 0 |
| 381.8 | 2037 | 2037 | 0 | 0 | 0 | 0 |
| 422.6 | 0 | 0 | 4081 | 0 | 0 | 0 |
| 480.5 | 14768 | 14768 | 0 | 0 | 0 | 0 |
| 505.0 | 0 | 0 | 8328 | 0 | 0 | 0 |
| 515.7 | 77994 | 77994 | 0 | 0 | 0 | 0 |
| 587.3 | 0 | 0 | 1999 | 0 | 0 | 0 |
| 603.6 | 10163 | 10163 | 0 | 0 | 0 | 0 |
| 620.4 | 0 | 0 | 58588 | 0 | 0 | 0 |
| 632.2 | 57335 | 57335 | 0 | 0 | 0 | 0 |
| 657.1 | 10590 | 10590 | 0 | 0 | 0 | 0 |
| 678.8 | 13246 | 13246 | 0 | 0 | 0 | 0 |
| 705.3 | 0 | 0 | 1 | 0 | 0 | 0 |
| 764.9 | 30315 | 30315 | 0 | 0 | 0 | 0 |
| 811.2 | 0 | 0 | 52467 | 0 | 0 | 0 |
| 835.6 | 0 | 0 | 35610 | 0 | 0 | 0 |
| 924.5 | 510391 | 510391 | 0 | 0 | 0 | 0 |
| 984.8 | 0 | 0 | 15146 | 0 | 0 | 0 |
| 993.5 | 0 | 0 | 5815 | 0 | 0 | 0 |
| 1085.8 | 14200 | 14200 | 0 | 0 | 0 | 0 |
| 1148.5 | 632465 | 632465 | 0 | 0 | 0 | 0 |
| 1168.3 | 0 | 0 | 920410 | 0 | 0 | 0 |
| 1341.2 | 267401 | 267401 | 0 | 0 | 0 | 0 |
| 1434.3 | 0 | 0 | 116869 | 0 | 0 | 0 |
| 1459.1 | 218716 | 218716 | 0 | 0 | 0 | 0 |
| 1463.8 | 0 | 0 | 88481 | 0 | 0 | 0 |
| ε∞ | 3.590 | 3.590 | 2.575 | 0.000 | 0.000 | 0.000 |

Each line is a damped oscillator, which adds S/(ω₀² − ω² − iγω) to ε∞. A harmonic calculation gives no γ, so for drawing and tabulating the curves it is set to 3 cm⁻¹ plus 2% of ω₀, which is a setting and not a result. The peaks' heights rest on that, and their areas don't. With the complex index N = √ε, the reflectivity at normal incidence is |(N − 1)/(N + 1)|² and the absorption coefficient is 4πω Im N, with ω in cm⁻¹. Where a line is strong enough for its longitudinal frequency to lie well above it compared with the damping, the real part of the permittivity along its polarisation is negative over much of the range between the two, so light of that polarisation is strongly reflected there (a reststrahlen band), with a peak reflectivity that depends on the assumed damping.

| cm⁻¹ | ε xx (real, imaginary) | ε yy (real, imaginary) | ε zz (real, imaginary) | Reflectivity along x, y, z (%) | Mean absorption (cm⁻¹) |
| --- | --- | --- | --- | --- | --- |
| 20 | 6.70, 0.01 | 6.70, 0.01 | 4.90, 0.02 | 19.6 19.6 14.2 | 0.859 |
| 40 | 7.03, 0.13 | 7.03, 0.13 | 5.31, 0.08 | 20.5 20.5 15.6 | 11.6 |
| 60 | 6.72, 0.06 | 6.72, 0.06 | 7.60, 0.81 | 19.6 19.6 22.0 | 42.2 |
| 80 | 7.18, 0.09 | 7.18, 0.09 | 1.07, 0.77 | 20.8 20.8 2.9 | 128 |
| 100 | 8.37, 0.34 | 8.37, 0.34 | 2.82, 0.10 | 23.7 23.7 6.4 | 62.4 |
| 120 | 5.51, 3.11 | 5.51, 3.11 | 3.37, 0.06 | 20.2 20.2 8.7 | 652 |
| 140 | 3.31, 0.55 | 3.31, 0.55 | 3.21, 0.12 | 8.8 8.8 8.1 | 196 |
| 160 | 4.96, 0.13 | 4.96, 0.13 | 3.50, 0.02 | 14.5 14.5 9.2 | 41.8 |
| 180 | 5.59, 0.10 | 5.59, 0.10 | 3.63, 0.03 | 16.4 16.4 9.7 | 36.2 |
| 200 | 6.33, 0.24 | 6.33, 0.24 | 3.54, 0.08 | 18.6 18.6 9.4 | 99.5 |
| 220 | 3.25, 2.93 | 3.25, 2.93 | 3.67, 0.02 | 15.8 15.8 9.9 | 1386 |
| 240 | 4.94, 0.15 | 4.94, 0.15 | 3.73, 0.01 | 14.4 14.4 10.1 | 72.2 |
| 260 | 5.41, 0.08 | 5.41, 0.08 | 3.79, 0.02 | 15.9 15.9 10.3 | 40.1 |
| 280 | 5.74, 0.10 | 5.74, 0.10 | 3.87, 0.04 | 16.9 16.9 10.6 | 60.7 |
| 300 | 5.49, 0.38 | 5.49, 0.38 | 3.98, 0.06 | 16.2 16.2 11.0 | 224 |
| 320 | 6.07, 0.32 | 6.07, 0.32 | 3.68, 0.35 | 17.9 17.9 10.0 | 296 |
| 340 | 5.65, 0.15 | 5.65, 0.15 | 3.75, 0.06 | 16.6 16.6 10.2 | 111 |
| 360 | 6.00, 0.10 | 6.00, 0.10 | 3.88, 0.03 | 17.7 17.7 10.7 | 73.9 |
| 380 | 6.25, 0.52 | 6.25, 0.52 | 3.98, 0.04 | 18.5 18.5 11.0 | 349 |
| 400 | 6.20, 0.13 | 6.20, 0.13 | 4.13, 0.08 | 18.2 18.2 11.6 | 116 |
| 420 | 6.55, 0.13 | 6.55, 0.13 | 4.32, 0.73 | 19.2 19.2 12.7 | 394 |
| 440 | 6.98, 0.19 | 6.98, 0.19 | 3.83, 0.12 | 20.3 20.3 10.5 | 187 |
| 460 | 7.75, 0.42 | 7.75, 0.42 | 4.07, 0.07 | 22.3 22.3 11.4 | 323 |
| 480 | 8.08, 2.86 | 8.08, 2.86 | 4.32, 0.12 | 24.8 24.8 12.3 | 2050 |
| 500 | 9.34, 2.02 | 9.34, 2.02 | 4.72, 0.84 | 26.4 26.4 14.1 | 1784 |
| 520 | 0.56, 8.14 | 0.56, 8.14 | 3.78, 0.26 | 37.4 37.4 10.3 | 8636 |
| 540 | 3.18, 0.92 | 3.18, 0.92 | 4.18, 0.13 | 8.9 8.9 11.8 | 1226 |
| 560 | 4.75, 0.42 | 4.75, 0.42 | 4.51, 0.15 | 13.9 13.9 13.0 | 534 |
| 580 | 5.77, 0.42 | 5.77, 0.42 | 5.01, 0.37 | 17.1 17.1 14.7 | 628 |
| 600 | 6.80, 1.40 | 6.80, 1.40 | 5.77, 0.86 | 20.5 20.5 17.3 | 1789 |
| 620 | 7.65, 2.07 | 7.65, 2.07 | 4.16, 6.16 | 23.1 23.1 27.3 | 5250 |
| 640 | 2.81, 3.26 | 2.81, 3.26 | 1.86, 0.86 | 16.9 16.9 4.3 | 5462 |
| 660 | 3.99, 1.62 | 3.99, 1.62 | 2.88, 0.27 | 13.1 13.1 6.8 | 2422 |
| 680 | 4.23, 1.54 | 4.23, 1.54 | 3.35, 0.15 | 13.7 13.7 8.6 | 2214 |
| 700 | 4.69, 0.41 | 4.69, 0.41 | 3.65, 0.12 | 13.7 13.7 9.8 | 649 |
| 720 | 5.40, 0.31 | 5.40, 0.31 | 3.90, 0.12 | 15.9 15.9 10.7 | 488 |
| 740 | 6.10, 0.45 | 6.10, 0.45 | 4.16, 0.14 | 18.0 18.0 11.7 | 666 |
| 760 | 6.68, 1.87 | 6.68, 1.87 | 4.49, 0.20 | 20.7 20.7 12.9 | 2440 |
| 780 | 5.21, 0.79 | 5.21, 0.79 | 5.02, 0.41 | 15.6 15.6 14.8 | 1431 |
| 800 | 6.08, 0.39 | 6.08, 0.39 | 6.02, 1.64 | 18.0 18.0 18.8 | 1643 |
| 820 | 6.80, 0.39 | 6.80, 0.39 | 3.20, 2.51 | 19.9 19.9 14.1 | 2775 |
| 840 | 7.62, 0.51 | 7.62, 0.51 | 2.17, 2.19 | 22.0 22.0 11.5 | 3020 |
| 860 | 8.74, 0.78 | 8.74, 0.78 | 2.73, 0.50 | 24.6 24.6 6.4 | 1494 |
| 880 | 10.60, 1.51 | 10.60, 1.51 | 3.32, 0.25 | 28.4 28.4 8.5 | 1950 |
| 900 | 14.36, 4.26 | 14.36, 4.26 | 3.69, 0.18 | 35.2 35.2 10.0 | 4369 |
| 920 | 14.10, 22.06 | 14.10, 22.06 | 4.00, 0.17 | 50.4 50.4 11.1 | 19109 |
| 940 | -6.78, 8.40 | -6.78, 8.40 | 4.30, 0.20 | 61.3 61.3 12.2 | 23531 |
| 960 | -1.69, 2.28 | -1.69, 2.28 | 4.66, 0.30 | 43.4 43.4 13.5 | 12372 |
| 980 | 0.86, 1.08 | 0.86, 1.08 | 4.96, 0.86 | 5.9 5.9 14.9 | 4984 |
| 1000 | 2.35, 0.71 | 2.35, 0.71 | 4.45, 0.64 | 5.4 5.4 13.0 | 2544 |
| 1020 | 3.43, 0.58 | 3.43, 0.58 | 4.95, 0.36 | 9.3 9.3 14.5 | 1680 |
| 1040 | 4.38, 0.59 | 4.38, 0.59 | 5.48, 0.37 | 12.7 12.7 16.2 | 1563 |
| 1060 | 5.39, 0.74 | 5.39, 0.74 | 6.11, 0.48 | 16.1 16.1 18.1 | 1838 |
| 1080 | 6.53, 1.33 | 6.53, 1.33 | 6.95, 0.68 | 19.7 19.7 20.4 | 2927 |
| 1100 | 7.74, 1.79 | 7.74, 1.79 | 8.20, 1.10 | 23.0 23.0 23.5 | 3823 |
| 1120 | 10.77, 3.85 | 10.77, 3.85 | 10.27, 2.10 | 30.2 30.2 28.1 | 6954 |
| 1140 | 12.66, 15.12 | 12.66, 15.12 | 14.16, 5.36 | 44.0 44.0 35.7 | 21287 |
| 1160 | -7.33, 11.90 | -7.33, 11.90 | 16.19, 21.49 | 60.8 60.8 50.1 | 42962 |
| 1180 | -4.04, 3.19 | -4.04, 3.19 | -12.05, 16.68 | 61.0 61.0 67.9 | 41149 |
| 1200 | -1.40, 1.40 | -1.40, 1.40 | -7.76, 4.42 | 46.9 46.9 73.3 | 27593 |
| 1220 | 0.11, 0.84 | 0.11, 0.84 | -4.29, 1.85 | 14.3 14.3 73.3 | 16993 |
| 1240 | 1.14, 0.62 | 1.14, 0.62 | -2.41, 1.01 | 2.0 2.0 70.1 | 11142 |
| 1260 | 1.98, 0.56 | 1.98, 0.56 | -1.26, 0.64 | 3.7 3.7 62.6 | 8191 |
| 1280 | 2.78, 0.64 | 2.78, 0.64 | -0.47, 0.46 | 6.9 6.9 46.5 | 6092 |
| 1300 | 3.76, 1.00 | 3.76, 1.00 | 0.11, 0.35 | 11.1 11.1 16.8 | 4765 |
| 1320 | 5.08, 2.43 | 5.08, 2.43 | 0.57, 0.30 | 17.8 17.8 2.6 | 6868 |
| 1340 | 2.71, 6.85 | 2.71, 6.85 | 0.98, 0.28 | 30.2 30.2 0.5 | 17921 |
| 1360 | -0.74, 2.78 | -0.74, 2.78 | 1.37, 0.30 | 30.4 30.4 1.0 | 16044 |
| 1380 | 0.59, 1.12 | 0.59, 1.12 | 1.80, 0.39 | 8.1 8.1 2.6 | 7556 |
| 1400 | 1.63, 0.80 | 1.63, 0.80 | 2.35, 0.67 | 3.5 3.5 5.3 | 4814 |
| 1420 | 2.57, 0.97 | 2.57, 0.97 | 2.94, 1.74 | 6.9 6.9 10.7 | 6426 |
| 1440 | 3.55, 2.14 | 3.55, 2.14 | 1.22, 2.93 | 13.5 13.5 17.0 | 12552 |
| 1460 | 1.23, 4.79 | 1.23, 4.79 | 0.54, 2.55 | 25.7 25.7 17.9 | 22893 |
| 1480 | -0.56, 1.85 | -0.56, 1.85 | -0.36, 1.26 | 27.8 27.8 25.3 | 19499 |
| 1500 | 0.26, 0.72 | 0.26, 0.72 | 0.17, 0.50 | 10.4 10.4 12.9 | 8979 |
| 1520 | 0.82, 0.38 | 0.82, 0.38 | 0.56, 0.27 | 1.3 1.3 2.6 | 3744 |
| 1540 | 1.19, 0.25 | 1.19, 0.25 | 0.82, 0.18 | 0.5 0.5 0.5 | 2063 |
| 1560 | 1.46, 0.18 | 1.46, 0.18 | 1.01, 0.13 | 1.0 1.0 0.1 | 1355 |
| 1580 | 1.65, 0.13 | 1.65, 0.13 | 1.16, 0.10 | 1.6 1.6 0.2 | 983 |
| 1600 | 1.81, 0.11 | 1.81, 0.11 | 1.27, 0.08 | 2.2 2.2 0.4 | 759 |
| 1620 | 1.94, 0.09 | 1.94, 0.09 | 1.37, 0.06 | 2.7 2.7 0.6 | 612 |
| 1640 | 2.05, 0.07 | 2.05, 0.07 | 1.45, 0.05 | 3.2 3.2 0.9 | 510 |
| 1660 | 2.15, 0.06 | 2.15, 0.06 | 1.52, 0.05 | 3.6 3.6 1.1 | 434 |
| 1680 | 2.23, 0.06 | 2.23, 0.06 | 1.58, 0.04 | 3.9 3.9 1.3 | 376 |
| 1700 | 2.30, 0.05 | 2.30, 0.05 | 1.63, 0.04 | 4.2 4.2 1.5 | 331 |
| 1720 | 2.37, 0.04 | 2.37, 0.04 | 1.68, 0.03 | 4.5 4.5 1.7 | 294 |
| 1740 | 2.43, 0.04 | 2.43, 0.04 | 1.72, 0.03 | 4.8 4.8 1.8 | 265 |

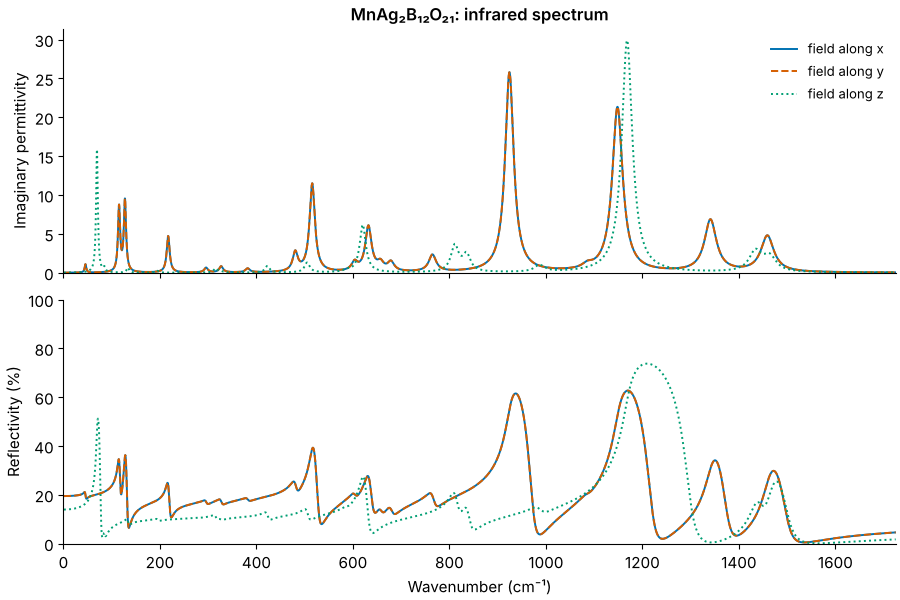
The imaginary permittivity (top) and the reflectivity at normal incidence (bottom) of polymorph S1 of MnAg2B12O21, for light polarised along each Cartesian axis. Each line has an assumed width of 3 cm⁻¹ plus 2% of its frequency.

Without damping, the widest bands of negative permittivity are 1149–1220 cm⁻¹ along x and y; 1169–1297 cm⁻¹ along z.



## Error bars

The whole strength is 37213 ± 1 km/mol per formula unit. Worked out again, it changes by 0.4 with the field's response from the other k-mesh.

The error bars are numerical, and rounded up. They leave out the functional's own error, which is usually the larger, and all effects of temperature.

## Limits

Widths are assumed. Overtones, combinations, free carriers and the shifts that a powder's grains cause are left out.

Further known sources of error: a numerical error that none of the above covers; the electrons' incomplete convergence.
